# Raman spectra of a single crystal: Na8Li7Ga7Cu8Br30, polymorph S4

The nominal charges in Na8Li7Ga7Cu8Br30 are Na +1, Li +1, Ga +1, Cu +1 and Br -1.

The modes are from r²SCAN+rVV10, and the response to a field from r²SCAN, in our DFT code.

A single crystal shows a mode's Raman tensor entry by entry. With the laser polarised along i and the analyser along j, a line's area goes as the square of the entry ij, summed over a degenerate mode's partners, times (ν₀ − ν)⁴ (n + 1)/ν, as in a powder. The tensors are those calculated for the Raman spectrum, in the Cartesian axes of the relaxed cell, and are printed in its log.

The largest area is that of the mode at 23 cm⁻¹ (A) in the geometry xx, where the squared entry is 0.4466 Å⁴/amu. With that as 100, at 532 nm and 300 K, the areas are:

| cm⁻¹ | Symmetry | xx | yy | zz | yz | xz | xy |
| --- | --- | --- | --- | --- | --- | --- | --- |
| 23.3 | A | 100.0 | 4.5 | 6.6 | 11.6 | 0.5 | 7.0 |
| 27.5 | A | 14.7 | 0.0 | 9.8 | 24.0 | 0.4 | 0.7 |
| 29.5 | A | 40.1 | 16.9 | 0.4 | 2.6 | 2.2 | 0.0 |
| 30.7 | A | 1.8 | 1.0 | 19.9 | 0.8 | 1.1 | 9.5 |
| 32.5 | A | 22.8 | 2.3 | 12.6 | 0.7 | 7.7 | 4.0 |
| 34.5 | A | 2.1 | 9.6 | 8.4 | 2.0 | 1.6 | 1.4 |
| 35.2 | A | 32.5 | 8.1 | 3.5 | 3.5 | 0.1 | 8.1 |
| 37.3 | A | 2.0 | 1.6 | 0.0 | 0.0 | 7.3 | 0.0 |
| 37.7 | A | 12.4 | 3.5 | 14.0 | 1.6 | 2.9 | 3.7 |
| 38.5 | A | 10.2 | 1.0 | 4.1 | 0.8 | 0.0 | 4.0 |
| 39.9 | A | 5.3 | 14.2 | 7.1 | 0.7 | 2.5 | 3.9 |
| 40.2 | A | 16.7 | 0.0 | 6.3 | 8.5 | 4.1 | 0.4 |
| 40.7 | A | 0.5 | 2.3 | 1.0 | 4.6 | 3.2 | 19.6 |
| 41.3 | A | 0.1 | 1.3 | 0.1 | 0.4 | 2.9 | 3.7 |
| 43.3 | A | 29.0 | 2.4 | 21.7 | 0.2 | 0.1 | 0.1 |
| 44.2 | A | 1.8 | 1.9 | 0.0 | 4.2 | 4.7 | 0.4 |
| 44.8 | A | 1.1 | 1.2 | 4.8 | 1.6 | 0.6 | 5.8 |
| 45.9 | A | 10.9 | 11.7 | 3.9 | 0.6 | 1.5 | 3.5 |
| 46.9 | A | 0.1 | 0.0 | 0.6 | 9.6 | 0.9 | 0.1 |
| 47.3 | A | 4.2 | 5.2 | 0.6 | 0.3 | 6.6 | 0.5 |
| 48.4 | A | 0.7 | 1.1 | 8.1 | 0.4 | 1.5 | 17.4 |
| 48.9 | A | 0.1 | 7.2 | 2.5 | 0.1 | 0.0 | 7.8 |
| 49.9 | A | 0.9 | 12.5 | 3.7 | 2.0 | 0.0 | 8.6 |
| 50.2 | A | 4.0 | 2.1 | 2.9 | 0.1 | 0.9 | 0.5 |
| 51.3 | A | 10.0 | 0.5 | 3.4 | 3.1 | 0.2 | 1.7 |
| 52.7 | A | 3.5 | 0.2 | 4.1 | 0.0 | 0.8 | 0.3 |
| 53.6 | A | 0.1 | 1.4 | 0.4 | 1.2 | 0.3 | 6.9 |
| 54.0 | A | 5.1 | 4.1 | 1.0 | 0.2 | 0.1 | 6.1 |
| 54.5 | A | 1.6 | 6.1 | 2.7 | 0.1 | 1.2 | 0.6 |
| 55.0 | A | 1.6 | 3.3 | 0.3 | 0.4 | 0.5 | 4.5 |
| 55.7 | A | 1.6 | 0.1 | 0.4 | 0.2 | 1.3 | 0.6 |
| 56.3 | A | 0.6 | 2.9 | 4.0 | 0.5 | 2.4 | 10.1 |
| 56.6 | A | 0.3 | 1.0 | 4.5 | 0.2 | 0.0 | 0.0 |
| 57.6 | A | 0.0 | 2.2 | 0.0 | 1.8 | 3.7 | 0.3 |
| 57.9 | A | 0.2 | 4.3 | 6.0 | 0.6 | 0.3 | 0.2 |
| 58.5 | A | 0.9 | 9.3 | 2.0 | 0.2 | 0.8 | 0.9 |
| 59.5 | A | 12.0 | 0.5 | 5.4 | 0.0 | 0.5 | 0.7 |
| 60.3 | A | 0.0 | 0.7 | 3.7 | 0.6 | 1.8 | 4.8 |
| 61.0 | A | 0.9 | 1.5 | 2.2 | 8.2 | 4.3 | 0.7 |
| 62.8 | A | 7.2 | 1.2 | 0.2 | 0.0 | 0.1 | 0.5 |
| 63.3 | A | 1.3 | 0.1 | 1.0 | 2.3 | 1.1 | 1.4 |
| 64.2 | A | 0.0 | 0.8 | 0.0 | 0.5 | 0.5 | 6.7 |
| 65.2 | A | 1.4 | 0.1 | 2.4 | 0.0 | 0.0 | 2.2 |
| 66.0 | A | 1.4 | 0.1 | 3.7 | 0.3 | 0.2 | 6.4 |
| 66.3 | A | 1.2 | 2.8 | 0.8 | 2.7 | 2.1 | 0.6 |
| 66.7 | A | 8.1 | 1.2 | 4.1 | 0.0 | 6.2 | 5.0 |
| 67.0 | A | 4.9 | 1.3 | 0.0 | 0.0 | 0.0 | 1.2 |
| 68.6 | A | 0.9 | 1.0 | 9.9 | 2.6 | 0.7 | 0.9 |
| 69.2 | A | 1.6 | 7.6 | 5.6 | 1.2 | 0.1 | 2.6 |
| 69.9 | A | 0.9 | 5.5 | 0.1 | 0.0 | 2.2 | 2.6 |
| 70.9 | A | 0.0 | 0.4 | 1.6 | 0.9 | 1.9 | 0.0 |
| 71.1 | A | 1.6 | 0.1 | 1.2 | 1.1 | 1.8 | 0.1 |
| 72.0 | A | 0.8 | 14.4 | 2.0 | 0.1 | 0.5 | 1.4 |
| 72.2 | A | 7.4 | 8.4 | 0.4 | 0.7 | 0.0 | 2.0 |
| 73.3 | A | 0.6 | 31.2 | 0.9 | 0.0 | 0.4 | 5.5 |
| 74.0 | A | 0.3 | 0.6 | 0.0 | 1.6 | 0.0 | 0.2 |
| 74.6 | A | 4.9 | 15.7 | 0.3 | 0.2 | 0.0 | 1.2 |
| 75.4 | A | 0.1 | 7.1 | 1.4 | 1.9 | 0.1 | 0.0 |
| 76.2 | A | 0.1 | 0.2 | 0.1 | 0.2 | 0.1 | 5.2 |
| 76.4 | A | 2.9 | 0.3 | 1.5 | 0.8 | 2.0 | 0.7 |
| 77.7 | A | 0.3 | 2.3 | 0.1 | 0.4 | 1.3 | 8.3 |
| 77.9 | A | 2.4 | 5.3 | 0.2 | 6.8 | 0.6 | 0.1 |
| 78.2 | A | 1.3 | 0.0 | 0.0 | 0.0 | 0.0 | 14.3 |
| 79.4 | A | 0.1 | 0.4 | 0.7 | 3.0 | 0.2 | 0.1 |
| 80.5 | A | 2.8 | 2.8 | 0.3 | 0.0 | 0.5 | 1.2 |
| 81.1 | A | 2.5 | 0.1 | 4.5 | 0.1 | 1.4 | 3.5 |
| 82.5 | A | 1.0 | 3.2 | 2.7 | 6.4 | 2.0 | 0.2 |
| 82.6 | A | 1.6 | 0.8 | 1.4 | 2.2 | 0.0 | 0.0 |
| 83.0 | A | 1.9 | 3.7 | 0.3 | 0.1 | 0.5 | 0.3 |
| 83.6 | A | 0.2 | 0.8 | 0.0 | 2.3 | 0.0 | 1.8 |
| 85.9 | A | 0.0 | 4.7 | 5.3 | 3.9 | 0.8 | 0.6 |
| 87.1 | A | 0.2 | 11.1 | 0.6 | 1.4 | 0.3 | 0.6 |
| 88.0 | A | 1.1 | 1.9 | 1.1 | 0.4 | 0.0 | 0.3 |
| 88.4 | A | 1.3 | 0.4 | 0.4 | 0.4 | 1.2 | 0.7 |
| 89.6 | A | 13.6 | 7.4 | 0.0 | 1.0 | 0.0 | 1.3 |
| 91.1 | A | 4.1 | 0.3 | 0.1 | 0.8 | 0.5 | 3.4 |
| 91.7 | A | 3.8 | 0.2 | 0.1 | 0.7 | 0.0 | 0.9 |
| 92.9 | A | 0.3 | 1.6 | 0.3 | 4.6 | 0.0 | 0.8 |
| 93.1 | A | 4.8 | 0.5 | 0.9 | 1.7 | 0.0 | 0.2 |
| 93.5 | A | 0.0 | 0.1 | 0.0 | 0.1 | 1.4 | 0.0 |
| 95.2 | A | 1.7 | 5.7 | 0.8 | 2.5 | 3.0 | 0.1 |
| 95.9 | A | 2.5 | 2.2 | 1.2 | 3.2 | 2.2 | 0.1 |
| 96.8 | A | 4.4 | 13.3 | 6.8 | 0.1 | 1.9 | 0.9 |
| 98.1 | A | 0.0 | 0.3 | 1.0 | 0.6 | 0.1 | 0.4 |
| 99.0 | A | 2.3 | 0.2 | 2.2 | 0.1 | 0.0 | 0.5 |
| 100.8 | A | 0.3 | 4.8 | 4.9 | 7.9 | 0.1 | 0.1 |
| 102.0 | A | 0.6 | 1.2 | 0.4 | 0.7 | 0.1 | 1.7 |
| 103.0 | A | 0.6 | 6.4 | 1.6 | 0.4 | 0.0 | 0.1 |
| 103.6 | A | 1.3 | 3.2 | 3.1 | 0.3 | 1.7 | 6.8 |
| 104.5 | A | 1.3 | 14.3 | 2.0 | 1.3 | 0.5 | 1.9 |
| 105.5 | A | 0.0 | 0.1 | 0.6 | 0.5 | 2.3 | 2.1 |
| 107.2 | A | 0.0 | 5.9 | 0.3 | 0.0 | 0.0 | 1.4 |
| 108.4 | A | 1.8 | 2.3 | 4.0 | 0.1 | 0.1 | 0.0 |
| 108.6 | A | 1.5 | 2.4 | 3.8 | 0.1 | 0.0 | 0.8 |
| 110.3 | A | 3.6 | 2.6 | 1.1 | 0.0 | 0.3 | 1.7 |
| 112.4 | A | 0.1 | 6.0 | 1.3 | 0.2 | 3.2 | 0.5 |
| 113.9 | A | 1.8 | 18.3 | 8.5 | 0.1 | 0.4 | 0.2 |
| 114.6 | A | 5.5 | 0.0 | 0.4 | 0.6 | 0.3 | 0.1 |
| 116.3 | A | 12.5 | 15.9 | 9.0 | 0.0 | 0.0 | 1.1 |
| 117.1 | A | 0.2 | 0.5 | 2.4 | 2.8 | 0.1 | 0.0 |
| 117.8 | A | 0.9 | 3.5 | 0.6 | 1.2 | 0.2 | 1.5 |
| 118.8 | A | 10.0 | 8.7 | 5.7 | 0.0 | 0.4 | 2.9 |
| 119.9 | A | 4.6 | 0.7 | 0.2 | 0.0 | 0.2 | 0.9 |
| 122.0 | A | 0.0 | 1.2 | 7.0 | 0.2 | 0.1 | 0.2 |
| 123.8 | A | 3.2 | 8.2 | 3.0 | 0.0 | 0.0 | 0.1 |
| 125.4 | A | 27.6 | 6.7 | 12.5 | 2.2 | 0.3 | 0.0 |
| 127.9 | A | 0.2 | 1.6 | 0.2 | 0.9 | 0.0 | 0.7 |
| 129.3 | A | 4.1 | 7.5 | 3.4 | 0.1 | 0.0 | 0.2 |
| 129.8 | A | 0.1 | 1.6 | 0.1 | 0.7 | 0.1 | 0.2 |
| 130.9 | A | 0.1 | 13.1 | 0.5 | 0.0 | 0.1 | 0.8 |
| 131.8 | A | 5.4 | 6.2 | 1.6 | 0.3 | 0.1 | 1.9 |
| 133.0 | A | 0.3 | 2.9 | 0.1 | 0.7 | 0.7 | 0.0 |
| 133.8 | A | 8.1 | 11.2 | 0.1 | 0.0 | 0.1 | 0.3 |
| 135.8 | A | 9.7 | 4.0 | 2.5 | 0.1 | 0.2 | 2.1 |
| 136.7 | A | 0.1 | 9.4 | 0.3 | 0.9 | 0.0 | 0.0 |
| 137.3 | A | 4.6 | 0.0 | 3.1 | 0.3 | 0.0 | 0.5 |
| 139.6 | A | 0.5 | 3.8 | 0.0 | 0.3 | 0.2 | 1.1 |
| 140.2 | A | 8.0 | 5.2 | 2.1 | 0.2 | 0.1 | 0.5 |
| 141.4 | A | 9.1 | 0.1 | 0.1 | 0.0 | 2.6 | 1.0 |
| 143.1 | A | 2.1 | 7.8 | 7.4 | 0.1 | 1.4 | 1.1 |
| 145.0 | A | 3.9 | 0.0 | 0.1 | 0.1 | 0.4 | 0.0 |
| 146.1 | A | 0.0 | 0.3 | 1.5 | 0.5 | 0.0 | 0.3 |
| 146.6 | A | 12.0 | 4.4 | 1.4 | 0.0 | 0.1 | 9.2 |
| 149.5 | A | 0.5 | 0.6 | 0.1 | 0.0 | 0.5 | 0.3 |
| 150.1 | A | 0.1 | 0.8 | 0.3 | 0.0 | 1.0 | 0.0 |
| 150.8 | A | 1.2 | 10.8 | 0.4 | 1.2 | 0.1 | 0.3 |
| 152.7 | A | 1.1 | 1.2 | 0.9 | 2.6 | 1.2 | 1.5 |
| 154.5 | A | 23.3 | 0.3 | 0.0 | 0.2 | 0.0 | 0.4 |
| 156.4 | A | 0.1 | 1.9 | 0.1 | 0.4 | 0.0 | 3.1 |
| 158.5 | A | 13.3 | 19.8 | 0.6 | 0.0 | 0.0 | 3.6 |
| 160.2 | A | 2.4 | 0.1 | 0.2 | 1.3 | 0.2 | 1.0 |
| 161.4 | A | 2.6 | 1.8 | 7.7 | 0.0 | 0.1 | 9.6 |
| 162.5 | A | 2.8 | 9.3 | 4.1 | 0.0 | 0.3 | 1.2 |
| 164.5 | A | 2.2 | 0.7 | 0.4 | 0.5 | 0.0 | 0.1 |
| 165.0 | A | 0.0 | 7.5 | 3.4 | 0.0 | 0.0 | 0.0 |
| 166.4 | A | 0.4 | 0.2 | 0.3 | 0.0 | 0.0 | 0.0 |
| 167.3 | A | 5.3 | 6.6 | 4.2 | 0.6 | 0.9 | 0.4 |
| 168.6 | A | 0.6 | 1.4 | 4.4 | 1.3 | 0.5 | 0.2 |
| 173.2 | A | 1.2 | 64.7 | 0.6 | 0.1 | 0.0 | 6.3 |
| 176.5 | A | 0.1 | 0.1 | 0.2 | 0.3 | 0.2 | 0.1 |
| 177.9 | A | 0.0 | 6.7 | 3.4 | 0.4 | 0.4 | 3.0 |
| 179.6 | A | 4.9 | 0.6 | 1.7 | 0.3 | 0.0 | 1.6 |
| 182.0 | A | 3.3 | 1.2 | 1.1 | 0.2 | 0.0 | 0.3 |
| 183.6 | A | 0.0 | 3.7 | 0.2 | 0.0 | 0.4 | 3.2 |
| 184.6 | A | 0.6 | 0.4 | 0.0 | 0.1 | 0.0 | 0.0 |
| 185.8 | A | 5.6 | 2.0 | 0.1 | 0.2 | 0.1 | 0.0 |
| 187.0 | A | 4.2 | 0.2 | 2.2 | 0.0 | 0.0 | 1.3 |
| 189.0 | A | 1.6 | 2.2 | 0.1 | 0.2 | 0.6 | 1.8 |
| 190.0 | A | 0.4 | 1.1 | 0.2 | 0.1 | 0.0 | 0.2 |
| 190.4 | A | 0.8 | 3.6 | 0.0 | 1.0 | 0.0 | 0.4 |
| 192.1 | A | 0.7 | 1.0 | 0.6 | 0.1 | 0.5 | 0.0 |
| 193.5 | A | 2.9 | 0.5 | 0.0 | 0.2 | 0.5 | 0.6 |
| 196.8 | A | 0.8 | 9.6 | 0.0 | 0.0 | 0.2 | 0.0 |
| 197.5 | A | 0.1 | 0.0 | 0.4 | 0.0 | 0.3 | 0.0 |
| 198.4 | A | 0.0 | 0.3 | 0.2 | 0.1 | 0.1 | 0.4 |
| 202.9 | A | 3.7 | 8.0 | 0.1 | 0.0 | 0.2 | 1.3 |
| 207.2 | A | 0.4 | 0.9 | 0.1 | 0.1 | 0.0 | 0.6 |
| 209.8 | A | 1.9 | 0.5 | 0.2 | 0.0 | 1.2 | 2.4 |
| 212.3 | A | 1.5 | 2.8 | 0.0 | 0.2 | 0.0 | 0.6 |
| 216.9 | A | 1.3 | 0.0 | 0.0 | 0.2 | 0.4 | 3.2 |
| 218.1 | A | 0.3 | 0.0 | 1.6 | 2.4 | 1.0 | 0.3 |
| 220.5 | A | 33.4 | 9.1 | 6.2 | 0.0 | 0.3 | 0.5 |
| 221.1 | A | 4.3 | 8.6 | 5.7 | 1.3 | 0.2 | 0.1 |
| 227.7 | A | 4.1 | 4.6 | 6.7 | 0.1 | 0.3 | 0.1 |
| 232.1 | A | 6.7 | 1.3 | 0.1 | 0.3 | 0.0 | 0.1 |
| 233.4 | A | 7.2 | 6.7 | 5.5 | 0.0 | 0.1 | 0.0 |
| 236.5 | A | 1.6 | 0.4 | 0.2 | 0.1 | 0.1 | 0.2 |
| 239.0 | A | 1.1 | 0.0 | 0.0 | 0.1 | 0.0 | 0.4 |
| 244.2 | A | 27.7 | 8.4 | 1.0 | 0.0 | 0.5 | 0.1 |
| 246.0 | A | 2.6 | 0.1 | 1.2 | 0.1 | 0.1 | 0.0 |
| 250.9 | A | 2.6 | 0.0 | 0.1 | 0.1 | 0.1 | 0.1 |
| 262.7 | A | 0.5 | 0.2 | 0.3 | 1.2 | 0.2 | 0.0 |
| 278.7 | A | 0.3 | 2.0 | 0.6 | 0.3 | 0.0 | 0.0 |
| 282.1 | A | 8.9 | 5.0 | 0.1 | 0.3 | 0.0 | 0.9 |
| 289.0 | A | 0.0 | 0.0 | 0.7 | 0.6 | 0.0 | 0.0 |
| 303.0 | A | 0.6 | 1.5 | 0.0 | 0.0 | 0.0 | 0.0 |
| 346.9 | A | 0.3 | 1.7 | 0.7 | 0.2 | 0.0 | 0.6 |

The polar modes' values are for transverse waves, and a geometry that makes a longitudinal or an oblique wave would shift them.

The Raman tensors are static ones, which hold for a laser well below the crystal's electronic transitions. On its k-mesh, r²SCAN+rVV10 gives a gap of 1.70 eV and a smallest direct gap of 1.73 eV. The r²SCAN run for the field gives a gap of 1.71 eV on its own mesh. The laser's 2.33 eV is above every gap calculated here, so the crystal is likely to absorb the light and scatter it resonantly.

These gaps are only a guide to where absorption starts, since semilocal functionals tend to make gaps too small, a k-mesh can miss the band edges, and excitons are left out. The modes' frequencies and symmetries don't depend on the laser, but the strengths are those of scattering far from resonance, and a spectrum measured with this laser may have different ones.

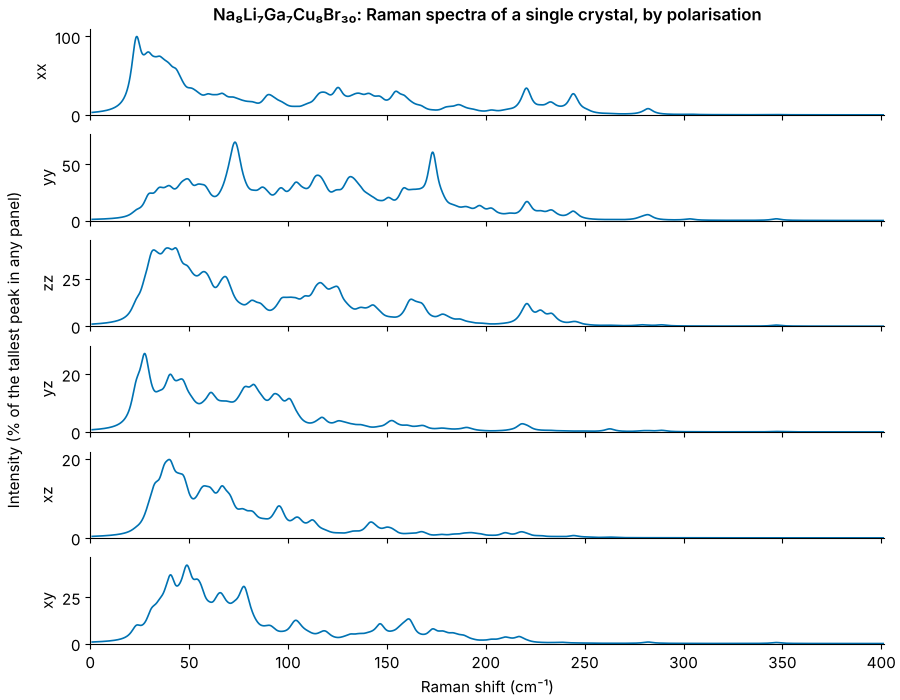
The Raman spectra of a single crystal of polymorph S4 of Na8Li7Ga7Cu8Br30 at 532 nm and 300 K, with resonance left out. Each panel's two letters are the Cartesian axes along which the incoming and the scattered light are polarised, and each has its own scale. Lines are drawn 6 cm⁻¹ wide.
